# The search for the structures of Lu9Nb2Tl

Lu9Nb2Tl is treated as an alloy, with no charges. A search relaxed 35572 starts, in cells of up to 60 atoms, and found 2921 distinct states, numbered from the lowest. These energies come from a learned interatomic potential, not from DFT, and are for static structures at zero pressure. They are in meV per atom above the lowest state. A structure is given by its space group, its conventional cell in Å and degrees, and one atom of each site, with its Wyckoff position and fractional coordinates. Wave vectors and meshes refer to the primitive cell that was calculated, which isn't always the one printed. An atom's neighbours are those within 1.2 times the distance of its nearest, with each distance scaled by the two atoms' covalent radii, and any within the sum of those radii.

## The course of the search

Of the states, 27 lie within 5 meV/atom of the lowest, 68 within 10, 382 within 25, 1224 within 50 and 2639 within 100. After the first search, 3 more lineages each began from starts of their own, and then all were merged. Before the merger the first search ended at +11.5 meV/atom, and the others at +11.9, +31.4 and +33.6. No start reached the lowest state directly: it came from changing or reordering another, so a lower state may well exist. Within 50 meV/atom of it, starts reached 1217 states, 751 of them only once and 127 twice. By the Chao1 estimate about 2200 more in that range were missed.

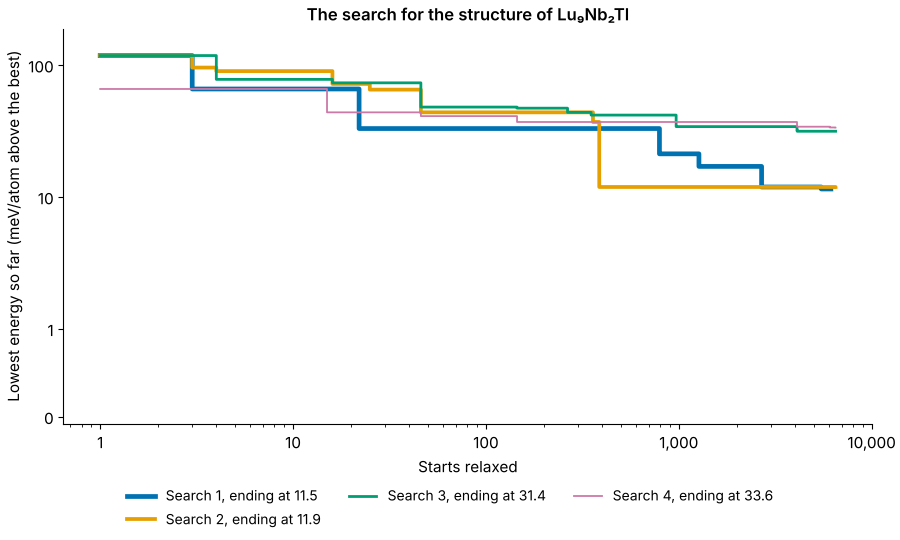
The lowest energy against the number of starts in 4 independent searches, which ended at 11.5, 11.9, 31.4 and 33.6 meV/atom above the lowest state. They were then merged, and 9,900 more starts, not shown, lowered it by 10.4 meV/atom. The energy axis is linear up to 1 meV/atom and logarithmic above.

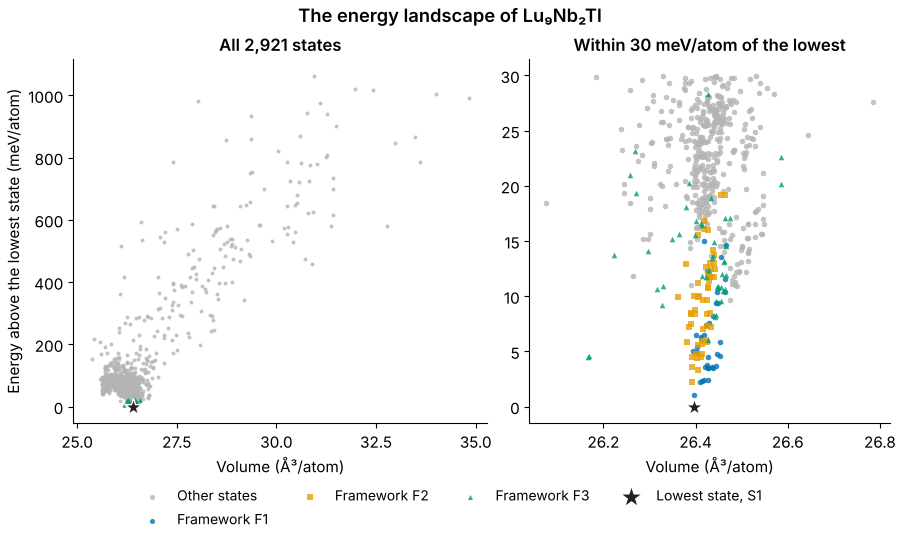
The energy and volume of the 2,921 states that the search relaxed fully, of which 534 lie within 30 meV/atom of the lowest. The lowest, S1, has space group P4/nmm and 26.40 Å³/atom. Only the lower starts were followed to the end, so high states are under-counted. A framework's colour marks any state that loosely matches its geometry, in a cell of any size.

## The low-lying structures

S1, with 48 atoms in the cell that was calculated:
P4/nmm (origin choice 1); a 3.448, b 3.448, c 106.577, α 90.0, β 90.0, γ 90.0
Lu 2c 0.000 0.500 0.593
Lu 2c 0.500 0.000 0.315
Lu 2c 0.500 0.000 0.446
Lu 2c 0.500 0.000 0.616
Lu 2c 0.000 0.500 0.338
Lu 2c 0.000 0.500 0.246
Lu 2c 0.500 0.000 0.178
Lu 2c 0.000 0.500 0.292
Lu 2c 0.500 0.000 0.224
Lu 2c 0.000 0.500 0.155
Lu 2c 0.500 0.000 0.361
Lu 2c 0.500 0.000 0.269
Lu 2c 0.000 0.500 0.201
Lu 2c 0.000 0.500 0.109
Lu 2c 0.500 0.000 0.976
Lu 2c 0.500 0.000 0.086
Lu 2c 0.000 0.500 0.868
Lu 2c 0.000 0.500 0.063
Nb 2c 0.500 0.000 0.536
Nb 2c 0.000 0.500 0.522
Nb 2c 0.000 0.500 0.493
Nb 2c 0.500 0.000 0.006
Tl 2c 0.500 0.000 0.574
Tl 2c 0.500 0.000 0.044
Lu has 12 or 13 neighbours at 3.12–3.46 Å; Nb has 9 to 14 neighbours at 2.76–3.45 Å (uncounted ones from 3.45); Tl has 8 neighbours at 3.20–3.21 Å.
Volume 26.40 Å³/atom. Energy 0.0 meV/atom.

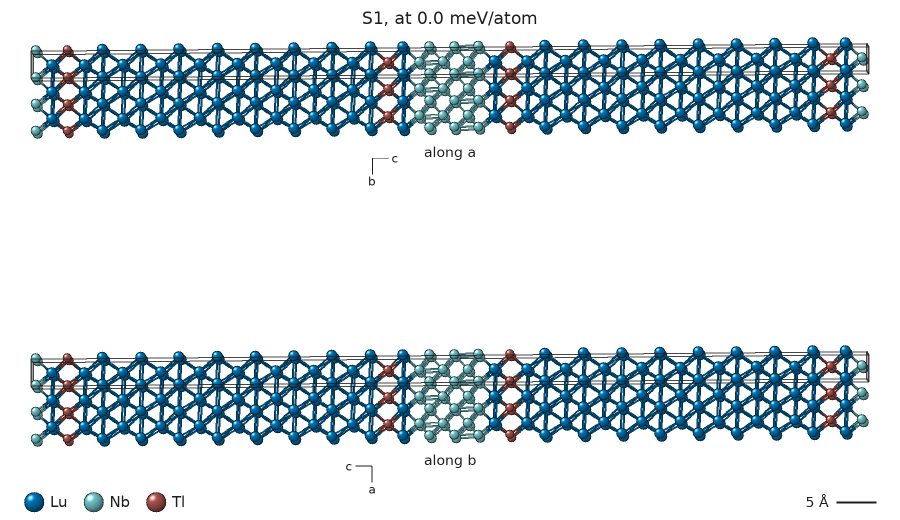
S1, at 0.0 meV/atom, seen along a (above) and along b (below), with its conventional cell outlined.

S2, with 48 atoms in the cell that was calculated:
Cm; a 4.872, b 4.872, c 106.748, α 90.0, β 90.0, γ 90.0
Lu 2a 0.500 0.000 0.953
Lu 2a 0.002 0.000 0.667
Lu 2a 0.001 0.000 0.930
Lu 2a 0.002 0.000 0.798
Lu 2a 0.501 0.000 0.906
Lu 2a 0.000 0.000 0.975
Lu 2a 0.002 0.000 0.759
Lu 2a 0.502 0.000 0.690
Lu 2a 0.501 0.000 0.598
Lu 2a 0.001 0.000 0.530
Lu 2a 0.502 0.000 0.736
Lu 2a 0.501 0.000 0.644
Lu 2a 0.001 0.000 0.576
Lu 2a 0.500 0.000 0.507
Lu 2a 0.002 0.000 0.713
Lu 2a 0.001 0.000 0.621
Lu 2a 0.501 0.000 0.553
Lu 2a 0.500 0.000 0.461
Lu 2a 0.998 0.000 0.158
Lu 2a 0.999 0.000 0.328
Lu 2a 0.000 0.000 0.438
Lu 2a 0.499 0.000 0.376
Lu 2a 0.498 0.000 0.227
Lu 2a 0.499 0.000 0.415
Lu 2a 0.000 0.000 0.484
Lu 2a 0.499 0.000 0.266
Lu 2a 0.498 0.000 0.181
Lu 2a 0.499 0.000 0.090
Lu 2a 0.000 0.000 0.021
Lu 2a 0.498 0.000 0.135
Lu 2a 0.999 0.000 0.067
Lu 2a 0.500 0.000 0.998
Lu 2a 0.998 0.000 0.204
Lu 2a 0.999 0.000 0.112
Lu 2a 0.499 0.000 0.044
Lu 2a 0.999 0.000 0.289
Nb 2a 0.001 0.000 0.888
Nb 2a 0.502 0.000 0.816
Nb 2a 0.501 0.000 0.874
Nb 2a 0.502 0.000 0.844
Nb 2a 0.001 0.000 0.859
Nb 2a 0.002 0.000 0.829
Nb 2a 0.999 0.000 0.358
Nb 2a 0.499 0.000 0.346
Tl 2a 0.502 0.000 0.778
Tl 2a 0.999 0.000 0.396
Tl 2a 0.499 0.000 0.308
Tl 2a 0.998 0.000 0.246
Lu has 12 or 13 neighbours at 3.12–3.52 Å; Nb has 9 to 14 neighbours at 2.76–3.45 Å (uncounted ones from 3.45); Tl has 8 neighbours at 3.20–3.21 Å.
Volume 26.40 Å³/atom. Energy +1.1 meV/atom.

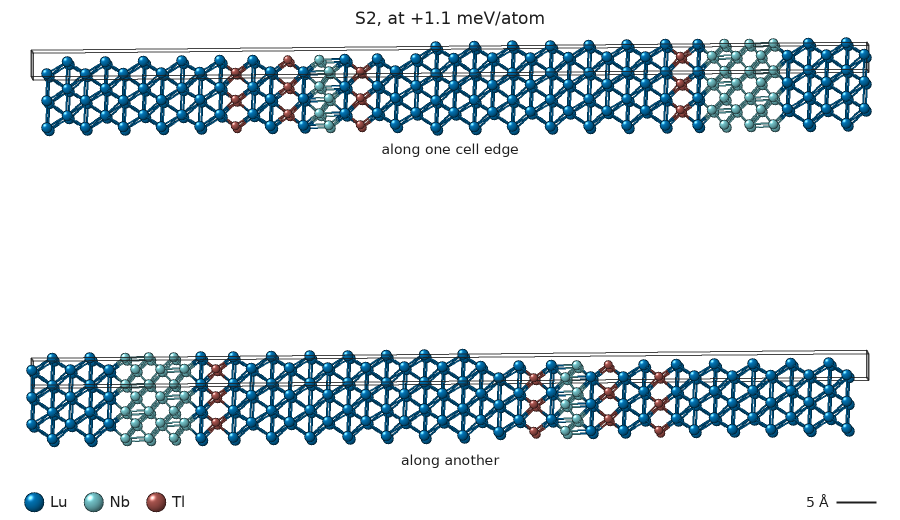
S2, at +1.1 meV/atom, seen along one cell edge (above) and along another (below), with its smallest cell outlined.

S3, with 48 atoms in the cell that was calculated:
P4mm; a 3.444, b 3.444, c 106.866, α 90.0, β 90.0, γ 90.0
Lu 1b 0.500 0.500 0.954
Lu 1a 0.000 0.000 0.661
Lu 1a 0.000 0.000 0.931
Lu 1a 0.000 0.000 0.799
Lu 1b 0.500 0.500 0.908
Lu 1a 0.000 0.000 0.977
Lu 1a 0.000 0.000 0.753
Lu 1b 0.500 0.500 0.684
Lu 1b 0.500 0.500 0.593
Lu 1a 0.000 0.000 0.531
Lu 1b 0.500 0.500 0.730
Lu 1b 0.500 0.500 0.639
Lu 1b 0.500 0.500 0.508
Lu 1a 0.000 0.000 0.707
Lu 1a 0.000 0.000 0.616
Lu 1b 0.500 0.500 0.554
Lu 1b 0.500 0.500 0.775
Lu 1b 0.500 0.500 0.463
Lu 1a 0.000 0.000 0.160
Lu 1a 0.000 0.000 0.329
Lu 1a 0.000 0.000 0.440
Lu 1b 0.500 0.500 0.378
Lu 1b 0.500 0.500 0.228
Lu 1b 0.500 0.500 0.417
Lu 1a 0.000 0.000 0.486
Lu 1b 0.500 0.500 0.268
Lu 1b 0.500 0.500 0.183
Lu 1b 0.500 0.500 0.091
Lu 1a 0.000 0.000 0.022
Lu 1b 0.500 0.500 0.137
Lu 1a 0.000 0.000 0.068
Lu 1b 0.500 0.500 0.000
Lu 1a 0.000 0.000 0.206
Lu 1a 0.000 0.000 0.114
Lu 1b 0.500 0.500 0.045
Lu 1a 0.000 0.000 0.290
Nb 1a 0.000 0.000 0.889
Nb 1b 0.500 0.500 0.817
Nb 1b 0.500 0.500 0.876
Nb 1b 0.500 0.500 0.846
Nb 1a 0.000 0.000 0.861
Nb 1a 0.000 0.000 0.831
Nb 1a 0.000 0.000 0.360
Nb 1b 0.500 0.500 0.348
Tl 1a 0.000 0.000 0.574
Tl 1a 0.000 0.000 0.397
Tl 1b 0.500 0.500 0.310
Tl 1a 0.000 0.000 0.248
Lu has 12 or 13 neighbours at 3.12–3.52 Å; Nb has 9 to 14 neighbours at 2.76–3.44 Å (uncounted ones from 3.44); Tl has 8 neighbours at 3.20–3.22 Å.
Volume 26.41 Å³/atom. Energy +2.2 meV/atom.

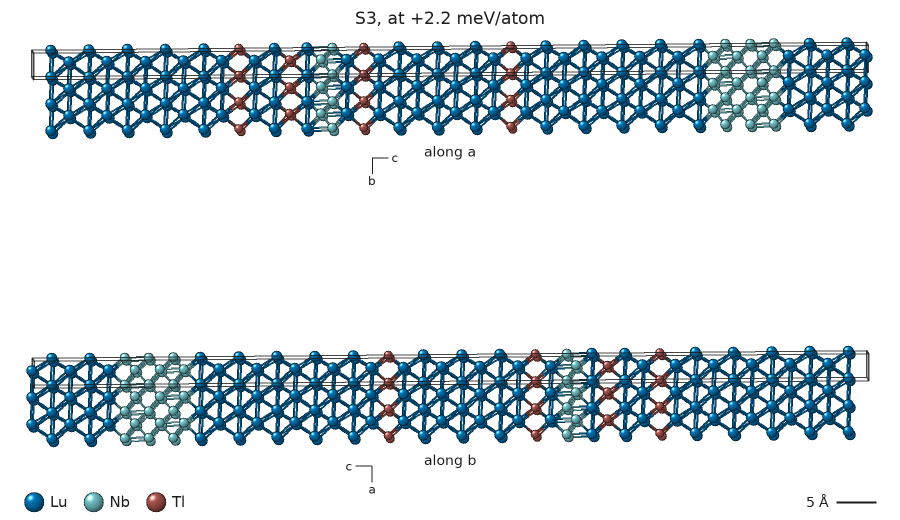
S3, at +2.2 meV/atom, seen along a (above) and along b (below), with its conventional cell outlined.

S4, with 48 atoms in the cell that was calculated:
P4mm; a 3.443, b 3.443, c 106.839, α 90.0, β 90.0, γ 90.0
Lu 1a 0.000 0.000 0.948
Lu 1b 0.500 0.500 0.886
Lu 1a 0.000 0.000 0.685
Lu 1b 0.500 0.500 0.925
Lu 1b 0.500 0.500 0.792
Lu 1b 0.500 0.500 0.970
Lu 1b 0.500 0.500 0.707
Lu 1b 0.500 0.500 0.616
Lu 1b 0.500 0.500 0.525
Lu 1b 0.500 0.500 0.753
Lu 1b 0.500 0.500 0.662
Lu 1a 0.000 0.000 0.593
Lu 1a 0.000 0.000 0.502
Lu 1a 0.000 0.000 0.730
Lu 1a 0.000 0.000 0.639
Lu 1b 0.500 0.500 0.570
Lu 1a 0.000 0.000 0.548
Lu 1a 0.000 0.000 0.456
Lu 1b 0.500 0.500 0.154
Lu 1b 0.500 0.500 0.433
Lu 1a 0.000 0.000 0.371
Lu 1a 0.000 0.000 0.222
Lu 1a 0.000 0.000 0.307
Lu 1a 0.000 0.000 0.410
Lu 1b 0.500 0.500 0.479
Lu 1a 0.000 0.000 0.268
Lu 1a 0.000 0.000 0.176
Lu 1a 0.000 0.000 0.085
Lu 1b 0.500 0.500 0.016
Lu 1b 0.500 0.500 0.245
Lu 1a 0.000 0.000 0.131
Lu 1b 0.500 0.500 0.062
Lu 1a 0.000 0.000 0.993
Lu 1b 0.500 0.500 0.199
Lu 1b 0.500 0.500 0.108
Lu 1a 0.000 0.000 0.039
Nb 1a 0.000 0.000 0.810
Nb 1a 0.000 0.000 0.867
Nb 1a 0.000 0.000 0.839
Nb 1b 0.500 0.500 0.854
Nb 1b 0.500 0.500 0.824
Nb 1b 0.500 0.500 0.325
Nb 1b 0.500 0.500 0.353
Nb 1a 0.000 0.000 0.339
Tl 1a 0.000 0.000 0.905
Tl 1a 0.000 0.000 0.773
Tl 1b 0.500 0.500 0.391
Tl 1b 0.500 0.500 0.288
Lu has 12 or 13 neighbours at 3.13–3.46 Å; Nb has 9 to 14 neighbours at 2.82–3.45 Å (uncounted ones from 3.44); Tl has 8 neighbours at 3.20–3.21 Å.
Volume 26.39 Å³/atom. Energy +2.2 meV/atom.

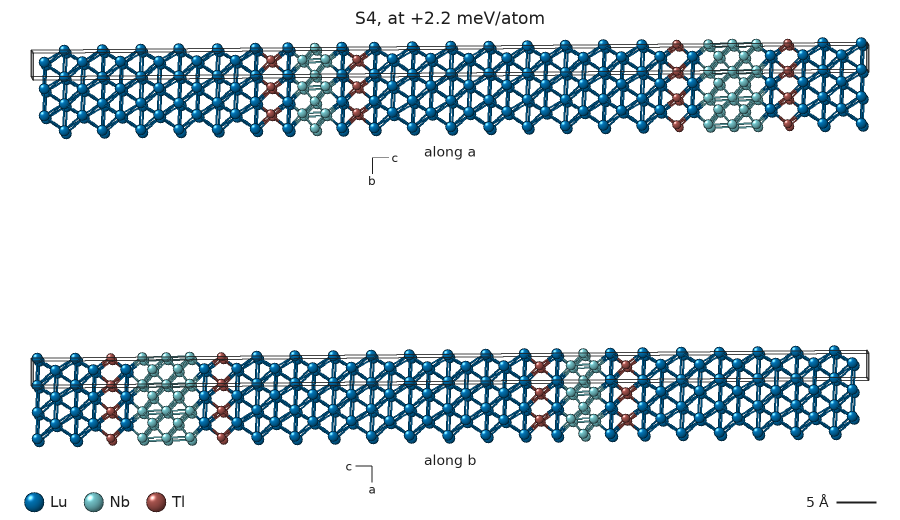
S4, at +2.2 meV/atom, seen along a (above) and along b (below), with its conventional cell outlined.

S5, with 48 atoms in the cell that was calculated:
P4mm; a 3.443, b 3.443, c 106.958, α 90.0, β 90.0, γ 90.0
Lu 1b 0.500 0.500 0.943
Lu 1a 0.000 0.000 0.672
Lu 1a 0.000 0.000 0.796
Lu 1b 0.500 0.500 0.904
Lu 1a 0.000 0.000 0.966
Lu 1a 0.000 0.000 0.757
Lu 1b 0.500 0.500 0.695
Lu 1b 0.500 0.500 0.610
Lu 1a 0.000 0.000 0.541
Lu 1b 0.500 0.500 0.734
Lu 1a 0.000 0.000 0.587
Lu 1b 0.500 0.500 0.519
Lu 1a 0.000 0.000 0.633
Lu 1b 0.500 0.500 0.564
Lu 1b 0.500 0.500 0.473
Lu 1a 0.000 0.000 0.405
Lu 1a 0.000 0.000 0.149
Lu 1a 0.000 0.000 0.332
Lu 1a 0.000 0.000 0.450
Lu 1b 0.500 0.500 0.381
Lu 1b 0.500 0.500 0.217
Lu 1b 0.500 0.500 0.308
Lu 1b 0.500 0.500 0.427
Lu 1a 0.000 0.000 0.496
Lu 1b 0.500 0.500 0.263
Lu 1b 0.500 0.500 0.171
Lu 1b 0.500 0.500 0.080
Lu 1a 0.000 0.000 0.012
Lu 1a 0.000 0.000 0.240
Lu 1b 0.500 0.500 0.126
Lu 1a 0.000 0.000 0.057
Lu 1b 0.500 0.500 0.989
Lu 1a 0.000 0.000 0.194
Lu 1a 0.000 0.000 0.103
Lu 1b 0.500 0.500 0.034
Lu 1a 0.000 0.000 0.286
Nb 1a 0.000 0.000 0.886
Nb 1b 0.500 0.500 0.814
Nb 1b 0.500 0.500 0.872
Nb 1b 0.500 0.500 0.843
Nb 1a 0.000 0.000 0.858
Nb 1a 0.000 0.000 0.828
Nb 1a 0.000 0.000 0.362
Nb 1b 0.500 0.500 0.350
Tl 1a 0.000 0.000 0.924
Tl 1b 0.500 0.500 0.652
Tl 1a 0.000 0.000 0.714
Tl 1b 0.500 0.500 0.776
Lu has 12 or 13 neighbours at 3.12–3.51 Å; Nb has 9 to 14 neighbours at 2.75–3.44 Å (uncounted ones from 3.44); Tl has 8 neighbours at 3.20–3.22 Å.
Volume 26.41 Å³/atom. Energy +2.3 meV/atom.

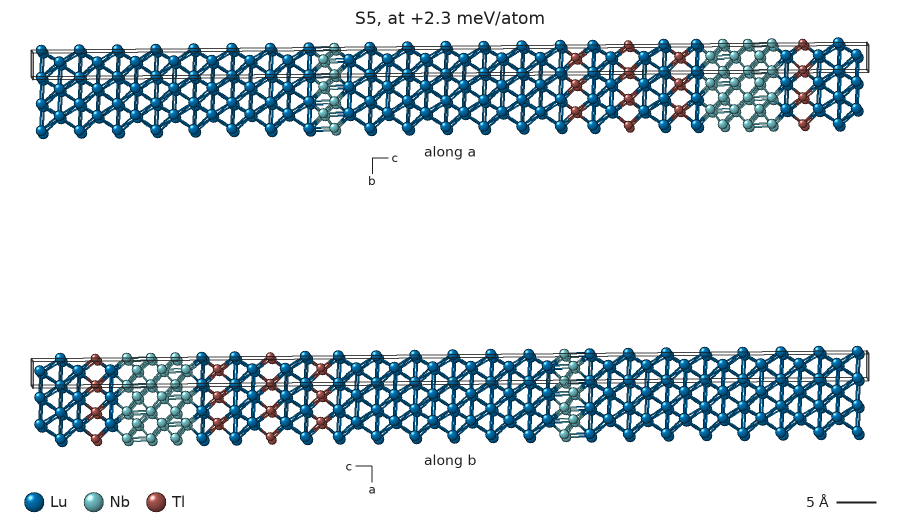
S5, at +2.3 meV/atom, seen along a (above) and along b (below), with its conventional cell outlined.

S6, with 48 atoms in the cell that was calculated:
P4mm; a 3.445, b 3.445, c 106.874, α 90.0, β 90.0, γ 90.0
Lu 1b 0.500 0.500 0.053
Lu 1a 0.000 0.000 0.331
Lu 1a 0.000 0.000 0.075
Lu 1a 0.000 0.000 0.207
Lu 1b 0.500 0.500 0.099
Lu 1a 0.000 0.000 0.030
Lu 1a 0.000 0.000 0.246
Lu 1b 0.500 0.500 0.308
Lu 1b 0.500 0.500 0.400
Lu 1a 0.000 0.000 0.461
Lu 1b 0.500 0.500 0.269
Lu 1b 0.500 0.500 0.354
Lu 1b 0.500 0.500 0.484
Lu 1a 0.000 0.000 0.377
Lu 1b 0.500 0.500 0.439
Lu 1b 0.500 0.500 0.530
Lu 1a 0.000 0.000 0.847
Lu 1a 0.000 0.000 0.664
Lu 1a 0.000 0.000 0.553
Lu 1b 0.500 0.500 0.615
Lu 1b 0.500 0.500 0.778
Lu 1b 0.500 0.500 0.687
Lu 1b 0.500 0.500 0.576
Lu 1a 0.000 0.000 0.507
Lu 1b 0.500 0.500 0.733
Lu 1b 0.500 0.500 0.824
Lu 1b 0.500 0.500 0.916
Lu 1a 0.000 0.000 0.984
Lu 1a 0.000 0.000 0.756
Lu 1b 0.500 0.500 0.870
Lu 1a 0.000 0.000 0.938
Lu 1b 0.500 0.500 0.007
Lu 1a 0.000 0.000 0.801
Lu 1a 0.000 0.000 0.893
Lu 1b 0.500 0.500 0.961
Lu 1a 0.000 0.000 0.710
Nb 1a 0.000 0.000 0.117
Nb 1b 0.500 0.500 0.189
Nb 1b 0.500 0.500 0.131
Nb 1b 0.500 0.500 0.161
Nb 1a 0.000 0.000 0.146
Nb 1a 0.000 0.000 0.175
Nb 1a 0.000 0.000 0.633
Nb 1b 0.500 0.500 0.645
Tl 1a 0.000 0.000 0.419
Tl 1a 0.000 0.000 0.289
Tl 1b 0.500 0.500 0.227
Tl 1a 0.000 0.000 0.595
Lu has 12 or 13 neighbours at 3.12–3.52 Å; Nb has 9 to 14 neighbours at 2.76–3.44 Å (uncounted ones from 3.44); Tl has 8 neighbours at 3.20–3.22 Å.
Volume 26.42 Å³/atom. Energy +2.4 meV/atom.

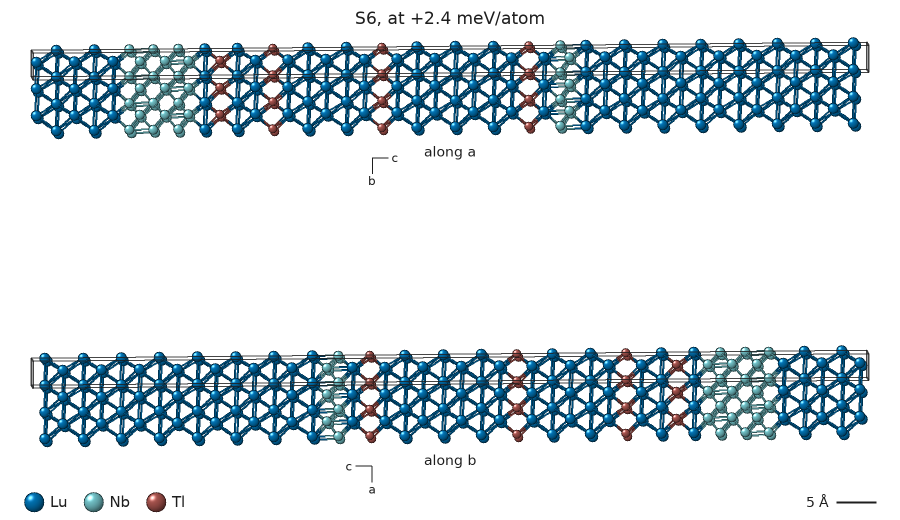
S6, at +2.4 meV/atom, seen along a (above) and along b (below), with its conventional cell outlined.

S7, with 48 atoms in the cell that was calculated:
P4mm; a 3.446, b 3.446, c 106.797, α 90.0, β 90.0, γ 90.0
Lu 1b 0.500 0.500 0.951
Lu 1a 0.000 0.000 0.666
Lu 1a 0.000 0.000 0.928
Lu 1a 0.000 0.000 0.796
Lu 1b 0.500 0.500 0.905
Lu 1a 0.000 0.000 0.973
Lu 1a 0.000 0.000 0.757
Lu 1b 0.500 0.500 0.688
Lu 1b 0.500 0.500 0.597
Lu 1a 0.000 0.000 0.535
Lu 1b 0.500 0.500 0.734
Lu 1b 0.500 0.500 0.643
Lu 1b 0.500 0.500 0.512
Lu 1a 0.000 0.000 0.711
Lu 1a 0.000 0.000 0.620
Lu 1b 0.500 0.500 0.558
Lu 1b 0.500 0.500 0.466
Lu 1a 0.000 0.000 0.156
Lu 1a 0.000 0.000 0.333
Lu 1a 0.000 0.000 0.443
Lu 1b 0.500 0.500 0.382
Lu 1b 0.500 0.500 0.225
Lu 1b 0.500 0.500 0.309
Lu 1b 0.500 0.500 0.421
Lu 1a 0.000 0.000 0.489
Lu 1b 0.500 0.500 0.264
Lu 1b 0.500 0.500 0.179
Lu 1b 0.500 0.500 0.088
Lu 1a 0.000 0.000 0.019
Lu 1b 0.500 0.500 0.133
Lu 1a 0.000 0.000 0.065
Lu 1b 0.500 0.500 0.996
Lu 1a 0.000 0.000 0.202
Lu 1a 0.000 0.000 0.110
Lu 1b 0.500 0.500 0.042
Lu 1a 0.000 0.000 0.286
Nb 1a 0.000 0.000 0.886
Nb 1b 0.500 0.500 0.814
Nb 1b 0.500 0.500 0.873
Nb 1b 0.500 0.500 0.843
Nb 1a 0.000 0.000 0.858
Nb 1a 0.000 0.000 0.828
Nb 1a 0.000 0.000 0.363
Nb 1b 0.500 0.500 0.351
Tl 1a 0.000 0.000 0.577
Tl 1b 0.500 0.500 0.777
Tl 1a 0.000 0.000 0.401
Tl 1a 0.000 0.000 0.244
Lu has 12 or 13 neighbours at 3.12–3.52 Å; Nb has 9 to 14 neighbours at 2.76–3.45 Å (uncounted ones from 3.45); Tl has 8 neighbours at 3.20–3.21 Å.
Volume 26.43 Å³/atom. Energy +2.5 meV/atom.

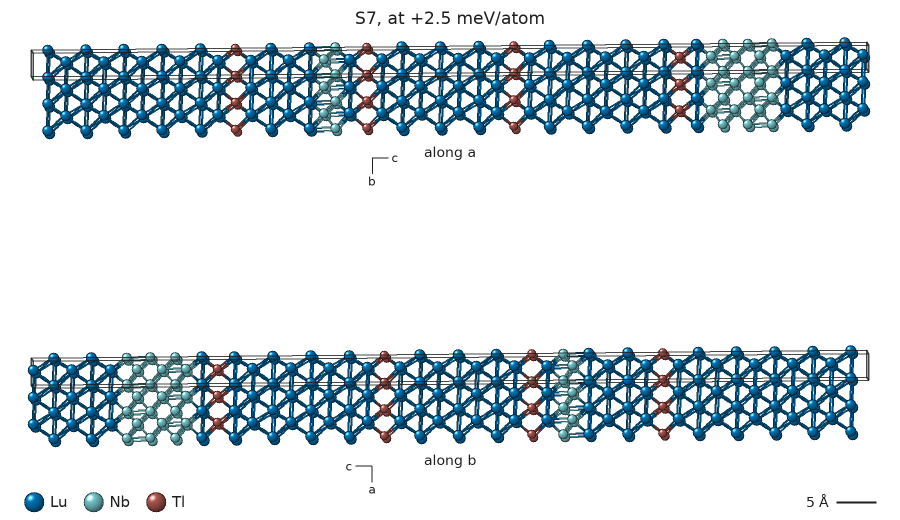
S7, at +2.5 meV/atom, seen along a (above) and along b (below), with its conventional cell outlined.

S8, with 48 atoms in the cell that was calculated:
P4mm; a 3.443, b 3.443, c 106.927, α 90.0, β 90.0, γ 90.0
Lu 1a 0.000 0.000 0.956
Lu 1b 0.500 0.500 0.887
Lu 1b 0.500 0.500 0.663
Lu 1b 0.500 0.500 0.933
Lu 1b 0.500 0.500 0.793
Lu 1a 0.000 0.000 0.911
Lu 1b 0.500 0.500 0.979
Lu 1b 0.500 0.500 0.754
Lu 1a 0.000 0.000 0.685
Lu 1a 0.000 0.000 0.594
Lu 1b 0.500 0.500 0.525
Lu 1a 0.000 0.000 0.731
Lu 1a 0.000 0.000 0.640
Lu 1b 0.500 0.500 0.571
Lu 1a 0.000 0.000 0.503
Lu 1b 0.500 0.500 0.708
Lu 1b 0.500 0.500 0.617
Lu 1a 0.000 0.000 0.548
Lu 1a 0.000 0.000 0.463
Lu 1b 0.500 0.500 0.161
Lu 1b 0.500 0.500 0.441
Lu 1a 0.000 0.000 0.379
Lu 1a 0.000 0.000 0.230
Lu 1a 0.000 0.000 0.315
Lu 1a 0.000 0.000 0.418
Lu 1a 0.000 0.000 0.276
Lu 1a 0.000 0.000 0.184
Lu 1a 0.000 0.000 0.093
Lu 1b 0.500 0.500 0.024
Lu 1b 0.500 0.500 0.253
Lu 1a 0.000 0.000 0.139
Lu 1b 0.500 0.500 0.070
Lu 1a 0.000 0.000 0.002
Lu 1b 0.500 0.500 0.207
Lu 1b 0.500 0.500 0.116
Lu 1a 0.000 0.000 0.047
Nb 1a 0.000 0.000 0.811
Nb 1a 0.000 0.000 0.868
Nb 1a 0.000 0.000 0.840
Nb 1b 0.500 0.500 0.855
Nb 1b 0.500 0.500 0.825
Nb 1b 0.500 0.500 0.333
Nb 1b 0.500 0.500 0.361
Nb 1a 0.000 0.000 0.347
Tl 1a 0.000 0.000 0.774
Tl 1b 0.500 0.500 0.398
Tl 1b 0.500 0.500 0.483
Tl 1b 0.500 0.500 0.295
Lu has 12 or 13 neighbours at 3.13–3.51 Å; Nb has 9 to 14 neighbours at 2.82–3.45 Å (uncounted ones from 3.44); Tl has 8 neighbours at 3.20–3.21 Å.
Volume 26.41 Å³/atom. Energy +3.3 meV/atom.

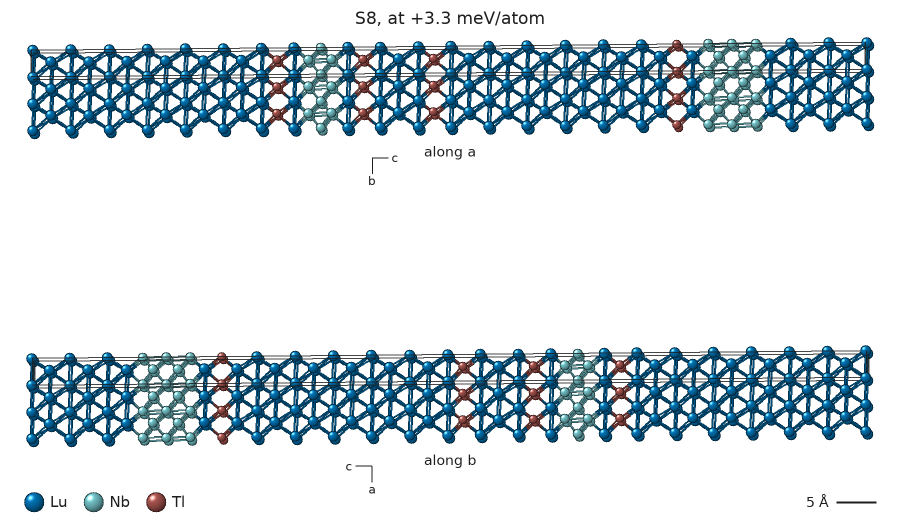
S8, at +3.3 meV/atom, seen along a (above) and along b (below), with its conventional cell outlined.

S9, with 48 atoms in the cell that was calculated:
P4mm; a 3.445, b 3.445, c 106.915, α 90.0, β 90.0, γ 90.0
Lu 1a 0.000 0.000 0.048
Lu 1b 0.500 0.500 0.340
Lu 1b 0.500 0.500 0.070
Lu 1b 0.500 0.500 0.203
Lu 1a 0.000 0.000 0.094
Lu 1b 0.500 0.500 0.025
Lu 1b 0.500 0.500 0.249
Lu 1a 0.000 0.000 0.318
Lu 1a 0.000 0.000 0.402
Lu 1b 0.500 0.500 0.464
Lu 1a 0.000 0.000 0.272
Lu 1b 0.500 0.500 0.425
Lu 1a 0.000 0.000 0.487
Lu 1b 0.500 0.500 0.295
Lu 1b 0.500 0.500 0.379
Lu 1a 0.000 0.000 0.227
Lu 1a 0.000 0.000 0.532
Lu 1b 0.500 0.500 0.842
Lu 1b 0.500 0.500 0.666
Lu 1b 0.500 0.500 0.555
Lu 1a 0.000 0.000 0.617
Lu 1a 0.000 0.000 0.781
Lu 1a 0.000 0.000 0.690
Lu 1a 0.000 0.000 0.578
Lu 1b 0.500 0.500 0.510
Lu 1a 0.000 0.000 0.735
Lu 1a 0.000 0.000 0.820
Lu 1a 0.000 0.000 0.911
Lu 1b 0.500 0.500 0.980
Lu 1b 0.500 0.500 0.758
Lu 1a 0.000 0.000 0.865
Lu 1b 0.500 0.500 0.934
Lu 1a 0.000 0.000 0.002
Lu 1b 0.500 0.500 0.888
Lu 1a 0.000 0.000 0.957
Lu 1b 0.500 0.500 0.712
Nb 1b 0.500 0.500 0.113
Nb 1a 0.000 0.000 0.184
Nb 1a 0.000 0.000 0.126
Nb 1a 0.000 0.000 0.156
Nb 1b 0.500 0.500 0.141
Nb 1b 0.500 0.500 0.171
Nb 1b 0.500 0.500 0.635
Nb 1a 0.000 0.000 0.647
Tl 1a 0.000 0.000 0.360
Tl 1a 0.000 0.000 0.444
Tl 1b 0.500 0.500 0.598
Tl 1b 0.500 0.500 0.800
Lu has 12 or 13 neighbours at 3.12–3.52 Å; Nb has 9 to 14 neighbours at 2.76–3.45 Å (uncounted ones from 3.45); Tl has 8 neighbours at 3.20–3.21 Å.
Volume 26.44 Å³/atom. Energy +3.5 meV/atom.

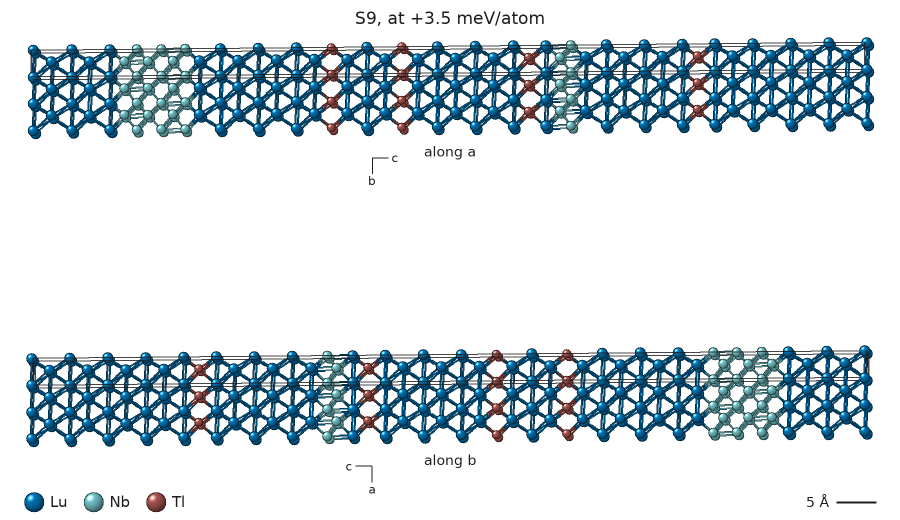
S9, at +3.5 meV/atom, seen along a (above) and along b (below), with its conventional cell outlined.

S10, with 48 atoms in the cell that was calculated:
P4mm; a 3.443, b 3.443, c 107.005, α 90.0, β 90.0, γ 90.0
Lu 1b 0.500 0.500 0.047
Lu 1a 0.000 0.000 0.339
Lu 1a 0.000 0.000 0.069
Lu 1a 0.000 0.000 0.202
Lu 1b 0.500 0.500 0.093
Lu 1a 0.000 0.000 0.024
Lu 1a 0.000 0.000 0.248
Lu 1b 0.500 0.500 0.316
Lu 1b 0.500 0.500 0.408
Lu 1a 0.000 0.000 0.470
Lu 1b 0.500 0.500 0.271
Lu 1b 0.500 0.500 0.362
Lu 1a 0.000 0.000 0.430
Lu 1b 0.500 0.500 0.492
Lu 1a 0.000 0.000 0.293
Lu 1a 0.000 0.000 0.385
Lu 1b 0.500 0.500 0.225
Lu 1b 0.500 0.500 0.532
Lu 1a 0.000 0.000 0.842
Lu 1a 0.000 0.000 0.665
Lu 1a 0.000 0.000 0.554
Lu 1b 0.500 0.500 0.616
Lu 1b 0.500 0.500 0.780
Lu 1b 0.500 0.500 0.689
Lu 1b 0.500 0.500 0.577
Lu 1b 0.500 0.500 0.734
Lu 1b 0.500 0.500 0.819
Lu 1b 0.500 0.500 0.910
Lu 1a 0.000 0.000 0.979
Lu 1a 0.000 0.000 0.757
Lu 1b 0.500 0.500 0.864
Lu 1a 0.000 0.000 0.933
Lu 1b 0.500 0.500 0.001
Lu 1a 0.000 0.000 0.887
Lu 1b 0.500 0.500 0.956
Lu 1a 0.000 0.000 0.711
Nb 1a 0.000 0.000 0.112
Nb 1b 0.500 0.500 0.183
Nb 1b 0.500 0.500 0.125
Nb 1b 0.500 0.500 0.155
Nb 1a 0.000 0.000 0.140
Nb 1a 0.000 0.000 0.170
Nb 1a 0.000 0.000 0.634
Nb 1b 0.500 0.500 0.646
Tl 1b 0.500 0.500 0.450
Tl 1a 0.000 0.000 0.597
Tl 1a 0.000 0.000 0.512
Tl 1a 0.000 0.000 0.799
Lu has 12 or 13 neighbours at 3.12–3.52 Å; Nb has 9 to 14 neighbours at 2.76–3.44 Å (uncounted ones from 3.44); Tl has 8 neighbours at 3.20–3.21 Å.
Volume 26.43 Å³/atom. Energy +3.5 meV/atom.

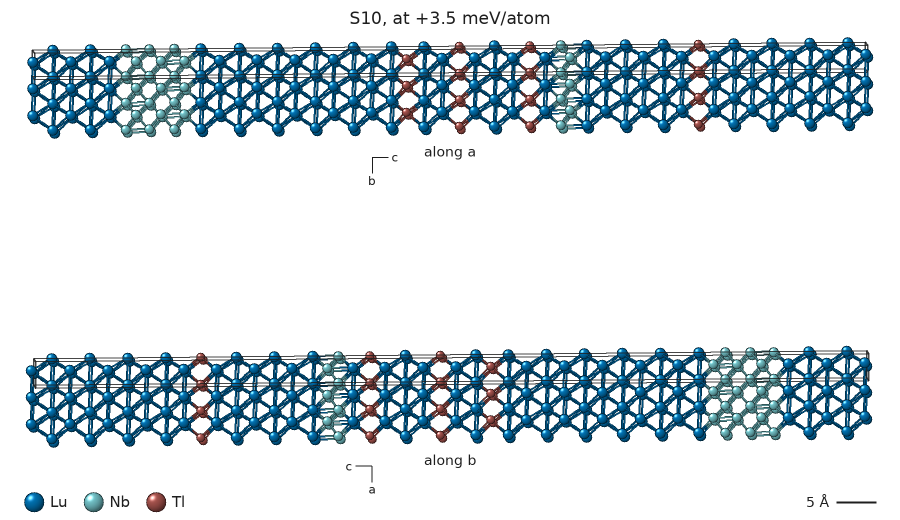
S10, at +3.5 meV/atom, seen along a (above) and along b (below), with its conventional cell outlined.

S11, with 48 atoms in the cell that was calculated:
P4mm; a 3.442, b 3.442, c 107.064, α 90.0, β 90.0, γ 90.0
Lu 1b 0.500 0.500 0.042
Lu 1a 0.000 0.000 0.104
Lu 1a 0.000 0.000 0.327
Lu 1a 0.000 0.000 0.065
Lu 1a 0.000 0.000 0.236
Lu 1b 0.500 0.500 0.304
Lu 1b 0.500 0.500 0.395
Lu 1a 0.000 0.000 0.464
Lu 1b 0.500 0.500 0.258
Lu 1b 0.500 0.500 0.350
Lu 1a 0.000 0.000 0.418
Lu 1b 0.500 0.500 0.487
Lu 1a 0.000 0.000 0.281
Lu 1a 0.000 0.000 0.372
Lu 1b 0.500 0.500 0.441
Lu 1b 0.500 0.500 0.212
Lu 1b 0.500 0.500 0.532
Lu 1a 0.000 0.000 0.601
Lu 1a 0.000 0.000 0.857
Lu 1a 0.000 0.000 0.555
Lu 1b 0.500 0.500 0.623
Lu 1b 0.500 0.500 0.788
Lu 1b 0.500 0.500 0.696
Lu 1b 0.500 0.500 0.578
Lu 1a 0.000 0.000 0.647
Lu 1a 0.000 0.000 0.509
Lu 1b 0.500 0.500 0.742
Lu 1b 0.500 0.500 0.834
Lu 1b 0.500 0.500 0.918
Lu 1a 0.000 0.000 0.980
Lu 1a 0.000 0.000 0.765
Lu 1b 0.500 0.500 0.003
Lu 1a 0.000 0.000 0.811
Lu 1a 0.000 0.000 0.896
Lu 1b 0.500 0.500 0.958
Lu 1a 0.000 0.000 0.720
Nb 1b 0.500 0.500 0.180
Nb 1b 0.500 0.500 0.122
Nb 1b 0.500 0.500 0.151
Nb 1a 0.000 0.000 0.194
Nb 1a 0.000 0.000 0.136
Nb 1a 0.000 0.000 0.165
Nb 1a 0.000 0.000 0.677
Nb 1b 0.500 0.500 0.665
Tl 1b 0.500 0.500 0.084
Tl 1a 0.000 0.000 0.023
Tl 1b 0.500 0.500 0.876
Tl 1a 0.000 0.000 0.938
Lu has 12 or 13 neighbours at 3.12–3.52 Å; Nb has 9 to 14 neighbours at 2.75–3.44 Å (uncounted ones from 3.44); Tl has 8 neighbours at 3.20–3.22 Å.
Volume 26.43 Å³/atom. Energy +3.5 meV/atom.

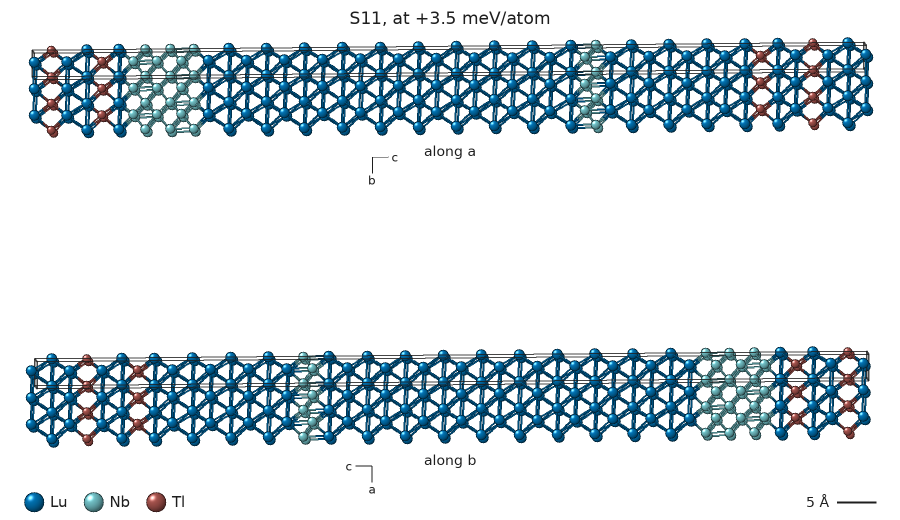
S11, at +3.5 meV/atom, seen along a (above) and along b (below), with its conventional cell outlined.

S12, with 48 atoms in the cell that was calculated:
P4mm; a 3.444, b 3.444, c 106.967, α 90.0, β 90.0, γ 90.0
Lu 1b 0.500 0.500 0.955
Lu 1a 0.000 0.000 0.893
Lu 1a 0.000 0.000 0.670
Lu 1a 0.000 0.000 0.932
Lu 1a 0.000 0.000 0.761
Lu 1b 0.500 0.500 0.693
Lu 1b 0.500 0.500 0.601
Lu 1a 0.000 0.000 0.539
Lu 1b 0.500 0.500 0.738
Lu 1b 0.500 0.500 0.647
Lu 1b 0.500 0.500 0.517
Lu 1a 0.000 0.000 0.715
Lu 1a 0.000 0.000 0.624
Lu 1b 0.500 0.500 0.562
Lu 1b 0.500 0.500 0.784
Lu 1b 0.500 0.500 0.471
Lu 1a 0.000 0.000 0.402
Lu 1a 0.000 0.000 0.147
Lu 1a 0.000 0.000 0.448
Lu 1b 0.500 0.500 0.380
Lu 1b 0.500 0.500 0.215
Lu 1b 0.500 0.500 0.307
Lu 1b 0.500 0.500 0.425
Lu 1a 0.000 0.000 0.356
Lu 1a 0.000 0.000 0.494
Lu 1b 0.500 0.500 0.261
Lu 1b 0.500 0.500 0.170
Lu 1b 0.500 0.500 0.085
Lu 1a 0.000 0.000 0.016
Lu 1a 0.000 0.000 0.238
Lu 1a 0.000 0.000 0.062
Lu 1b 0.500 0.500 0.994
Lu 1a 0.000 0.000 0.192
Lu 1a 0.000 0.000 0.108
Lu 1b 0.500 0.500 0.039
Lu 1a 0.000 0.000 0.283
Nb 1b 0.500 0.500 0.816
Nb 1b 0.500 0.500 0.875
Nb 1b 0.500 0.500 0.846
Nb 1a 0.000 0.000 0.803
Nb 1a 0.000 0.000 0.861
Nb 1a 0.000 0.000 0.831
Nb 1a 0.000 0.000 0.326
Nb 1b 0.500 0.500 0.338
Tl 1b 0.500 0.500 0.912
Tl 1a 0.000 0.000 0.974
Tl 1a 0.000 0.000 0.582
Tl 1b 0.500 0.500 0.127
Lu has 12 or 13 neighbours at 3.12–3.51 Å; Nb has 9 to 14 neighbours at 2.75–3.44 Å (uncounted ones from 3.44); Tl has 8 neighbours at 3.20–3.21 Å.
Volume 26.44 Å³/atom. Energy +3.5 meV/atom.

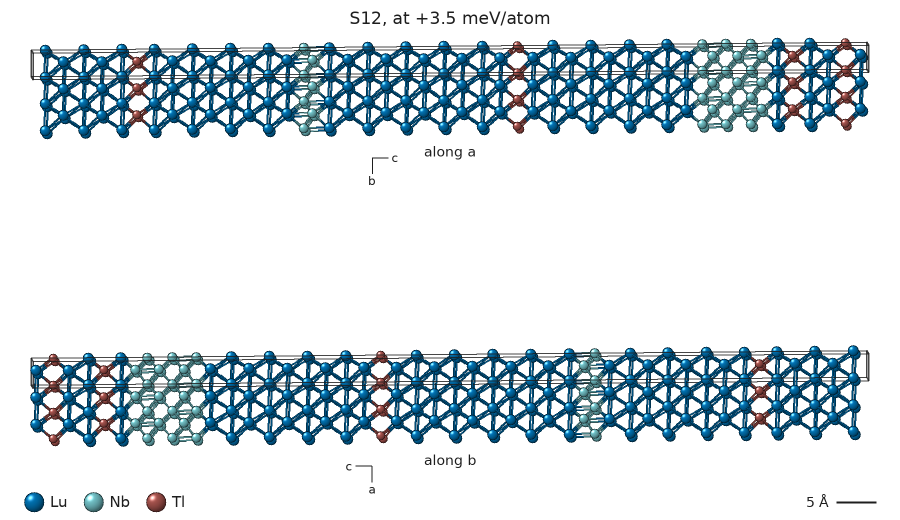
S12, at +3.5 meV/atom, seen along a (above) and along b (below), with its conventional cell outlined.

S13, with 48 atoms in the cell that was calculated:
P1; a 3.445, b 3.445, c 106.841, α 90.0, β 90.0, γ 90.0
Lu 0.839 0.000 0.047
Lu 0.332 0.501 0.333
Lu 0.833 0.001 0.179
Lu 0.339 0.500 0.070
Lu 0.333 0.501 0.203
Lu 0.340 0.499 0.024
Lu 0.332 0.500 0.242
Lu 0.833 0.001 0.310
Lu 0.832 0.001 0.402
Lu 0.331 0.500 0.470
Lu 0.833 0.001 0.264
Lu 0.832 0.001 0.356
Lu 0.331 0.500 0.424
Lu 0.831 0.000 0.493
Lu 0.333 0.501 0.287
Lu 0.332 0.501 0.379
Lu 0.831 0.000 0.447
Lu 0.832 0.999 0.539
Lu 0.339 0.499 0.848
Lu 0.335 0.500 0.672
Lu 0.333 0.500 0.562
Lu 0.835 0.000 0.623
Lu 0.838 0.000 0.780
Lu 0.834 0.000 0.584
Lu 0.332 0.500 0.516
Lu 0.837 0.000 0.734
Lu 0.838 0.999 0.825
Lu 0.839 0.999 0.917
Lu 0.340 0.499 0.979
Lu 0.337 0.500 0.757
Lu 0.839 0.998 0.871
Lu 0.339 0.499 0.940
Lu 0.840 0.999 0.001
Lu 0.338 0.499 0.802
Lu 0.339 0.499 0.894
Lu 0.336 0.500 0.711
Nb 0.338 0.500 0.102
Nb 0.837 0.000 0.117
Nb 0.835 0.000 0.147
Nb 0.838 0.000 0.089
Nb 0.336 0.500 0.132
Nb 0.334 0.501 0.161
Nb 0.335 0.500 0.642
Nb 0.835 0.000 0.654
Tl 0.832 0.000 0.222
Tl 0.334 0.500 0.604
Tl 0.836 0.000 0.691
Tl 0.840 0.999 0.959
Lu has 12 or 13 neighbours at 3.12–3.52 Å; Nb has 9 to 14 neighbours at 2.76–3.45 Å (uncounted ones from 3.45); Tl has 8 neighbours at 3.20–3.21 Å.
Volume 26.42 Å³/atom. Energy +3.5 meV/atom.

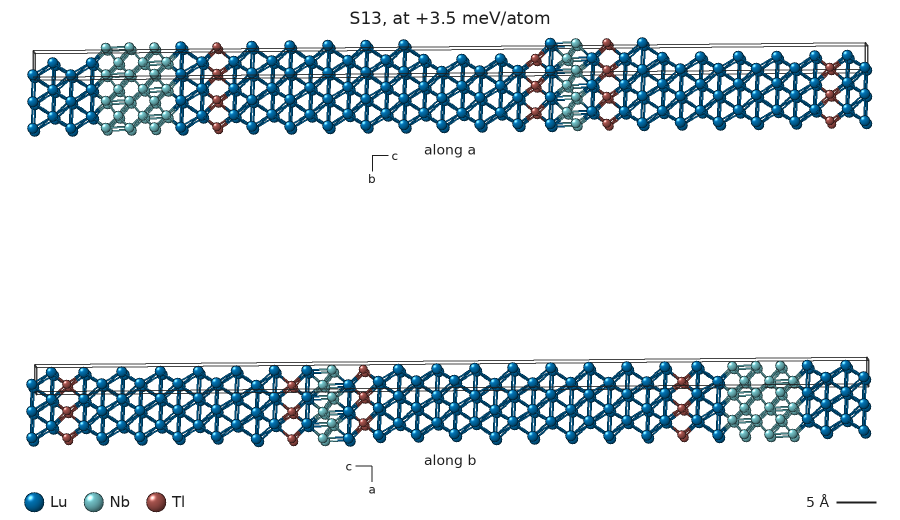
S13, at +3.5 meV/atom, seen along a (above) and along b (below), with its conventional cell outlined.

S14, with 48 atoms in the cell that was calculated:
P4mm; a 3.440, b 3.440, c 107.062, α 90.0, β 90.0, γ 90.0
Lu 1b 0.500 0.500 0.946
Lu 1a 0.000 0.000 0.884
Lu 1b 0.500 0.500 0.689
Lu 1a 0.000 0.000 0.923
Lu 1a 0.000 0.000 0.790
Lu 1a 0.000 0.000 0.969
Lu 1a 0.000 0.000 0.621
Lu 1a 0.000 0.000 0.530
Lu 1a 0.000 0.000 0.751
Lu 1a 0.000 0.000 0.667
Lu 1b 0.500 0.500 0.598
Lu 1b 0.500 0.500 0.507
Lu 1b 0.500 0.500 0.729
Lu 1b 0.500 0.500 0.644
Lu 1a 0.000 0.000 0.575
Lu 1b 0.500 0.500 0.552
Lu 1b 0.500 0.500 0.461
Lu 1a 0.000 0.000 0.393
Lu 1a 0.000 0.000 0.151
Lu 1a 0.000 0.000 0.438
Lu 1b 0.500 0.500 0.369
Lu 1b 0.500 0.500 0.220
Lu 1b 0.500 0.500 0.305
Lu 1b 0.500 0.500 0.416
Lu 1a 0.000 0.000 0.484
Lu 1b 0.500 0.500 0.266
Lu 1b 0.500 0.500 0.174
Lu 1b 0.500 0.500 0.083
Lu 1a 0.000 0.000 0.014
Lu 1a 0.000 0.000 0.243
Lu 1b 0.500 0.500 0.129
Lu 1a 0.000 0.000 0.060
Lu 1b 0.500 0.500 0.991
Lu 1a 0.000 0.000 0.197
Lu 1a 0.000 0.000 0.106
Lu 1b 0.500 0.500 0.037
Nb 1b 0.500 0.500 0.809
Nb 1b 0.500 0.500 0.866
Nb 1b 0.500 0.500 0.837
Nb 1a 0.000 0.000 0.852
Nb 1a 0.000 0.000 0.822
Nb 1a 0.000 0.000 0.323
Nb 1a 0.000 0.000 0.351
Nb 1b 0.500 0.500 0.337
Tl 1b 0.500 0.500 0.903
Tl 1b 0.500 0.500 0.771
Tl 1a 0.000 0.000 0.709
Tl 1a 0.000 0.000 0.285
Lu has 12 or 13 neighbours at 3.13–3.52 Å; Nb has 9 to 14 neighbours at 2.82–3.48 Å (uncounted ones from 3.44); Tl has 8 neighbours at 3.20–3.21 Å.
Volume 26.39 Å³/atom. Energy +3.6 meV/atom.

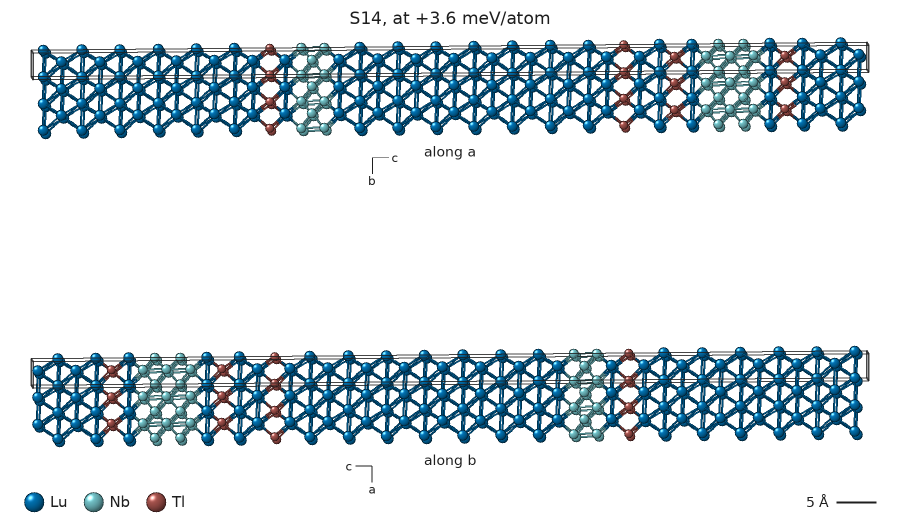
S14, at +3.6 meV/atom, seen along a (above) and along b (below), with its conventional cell outlined.

S15, with 48 atoms in the cell that was calculated:
P4mm; a 3.446, b 3.446, c 106.918, α 90.0, β 90.0, γ 90.0
Lu 1b 0.500 0.500 0.044
Lu 1a 0.000 0.000 0.328
Lu 1a 0.000 0.000 0.066
Lu 1a 0.000 0.000 0.198
Lu 1b 0.500 0.500 0.090
Lu 1a 0.000 0.000 0.237
Lu 1b 0.500 0.500 0.305
Lu 1b 0.500 0.500 0.397
Lu 1a 0.000 0.000 0.465
Lu 1b 0.500 0.500 0.260
Lu 1b 0.500 0.500 0.351
Lu 1a 0.000 0.000 0.420
Lu 1b 0.500 0.500 0.488
Lu 1a 0.000 0.000 0.283
Lu 1a 0.000 0.000 0.374
Lu 1b 0.500 0.500 0.442
Lu 1b 0.500 0.500 0.534
Lu 1a 0.000 0.000 0.602
Lu 1a 0.000 0.000 0.851
Lu 1a 0.000 0.000 0.675
Lu 1a 0.000 0.000 0.557
Lu 1b 0.500 0.500 0.626
Lu 1b 0.500 0.500 0.783
Lu 1b 0.500 0.500 0.698
Lu 1b 0.500 0.500 0.579
Lu 1a 0.000 0.000 0.511
Lu 1b 0.500 0.500 0.744
Lu 1b 0.500 0.500 0.828
Lu 1b 0.500 0.500 0.913
Lu 1a 0.000 0.000 0.982
Lu 1a 0.000 0.000 0.936
Lu 1b 0.500 0.500 0.004
Lu 1a 0.000 0.000 0.805
Lu 1a 0.000 0.000 0.890
Lu 1b 0.500 0.500 0.959
Lu 1a 0.000 0.000 0.721
Nb 1a 0.000 0.000 0.108
Nb 1b 0.500 0.500 0.180
Nb 1b 0.500 0.500 0.122
Nb 1b 0.500 0.500 0.151
Nb 1a 0.000 0.000 0.137
Nb 1a 0.000 0.000 0.166
Nb 1a 0.000 0.000 0.644
Nb 1b 0.500 0.500 0.656
Tl 1a 0.000 0.000 0.024
Tl 1b 0.500 0.500 0.217
Tl 1a 0.000 0.000 0.763
Tl 1b 0.500 0.500 0.871
Lu has 12 or 13 neighbours at 3.12–3.52 Å; Nb has 9 to 14 neighbours at 2.75–3.45 Å (uncounted ones from 3.45); Tl has 8 neighbours at 3.20–3.21 Å.
Volume 26.45 Å³/atom. Energy +3.7 meV/atom.

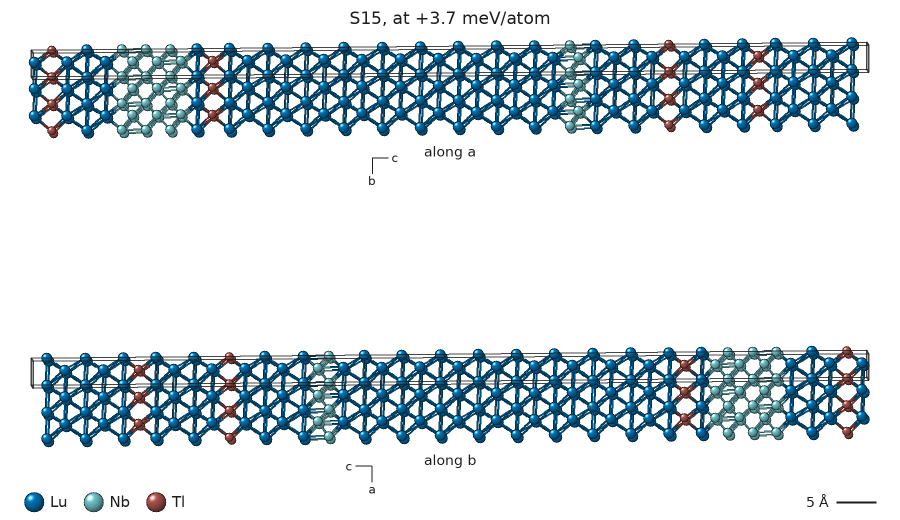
S15, at +3.7 meV/atom, seen along a (above) and along b (below), with its conventional cell outlined.

S16, with 48 atoms in the cell that was calculated:
P4mm; a 3.445, b 3.445, c 106.859, α 90.0, β 90.0, γ 90.0
Lu 1a 0.000 0.000 0.667
Lu 1a 0.000 0.000 0.930
Lu 1a 0.000 0.000 0.797
Lu 1b 0.500 0.500 0.906
Lu 1a 0.000 0.000 0.968
Lu 1a 0.000 0.000 0.758
Lu 1b 0.500 0.500 0.690
Lu 1b 0.500 0.500 0.599
Lu 1a 0.000 0.000 0.537
Lu 1b 0.500 0.500 0.736
Lu 1b 0.500 0.500 0.644
Lu 1b 0.500 0.500 0.514
Lu 1a 0.000 0.000 0.713
Lu 1a 0.000 0.000 0.621
Lu 1b 0.500 0.500 0.560
Lu 1b 0.500 0.500 0.468
Lu 1a 0.000 0.000 0.151
Lu 1a 0.000 0.000 0.335
Lu 1a 0.000 0.000 0.445
Lu 1b 0.500 0.500 0.384
Lu 1b 0.500 0.500 0.220
Lu 1b 0.500 0.500 0.311
Lu 1b 0.500 0.500 0.423
Lu 1a 0.000 0.000 0.491
Lu 1b 0.500 0.500 0.266
Lu 1b 0.500 0.500 0.174
Lu 1b 0.500 0.500 0.083
Lu 1a 0.000 0.000 0.014
Lu 1a 0.000 0.000 0.243
Lu 1b 0.500 0.500 0.128
Lu 1a 0.000 0.000 0.060
Lu 1b 0.500 0.500 0.991
Lu 1a 0.000 0.000 0.197
Lu 1a 0.000 0.000 0.106
Lu 1b 0.500 0.500 0.037
Lu 1a 0.000 0.000 0.289
Nb 1a 0.000 0.000 0.887
Nb 1b 0.500 0.500 0.816
Nb 1b 0.500 0.500 0.874
Nb 1b 0.500 0.500 0.844
Nb 1a 0.000 0.000 0.859
Nb 1a 0.000 0.000 0.829
Nb 1a 0.000 0.000 0.366
Nb 1b 0.500 0.500 0.354
Tl 1b 0.500 0.500 0.949
Tl 1a 0.000 0.000 0.579
Tl 1b 0.500 0.500 0.778
Tl 1a 0.000 0.000 0.403
Lu has 12 or 13 neighbours at 3.12–3.52 Å; Nb has 9 to 14 neighbours at 2.76–3.45 Å (uncounted ones from 3.45); Tl has 8 neighbours at 3.20–3.21 Å.
Volume 26.43 Å³/atom. Energy +3.7 meV/atom.

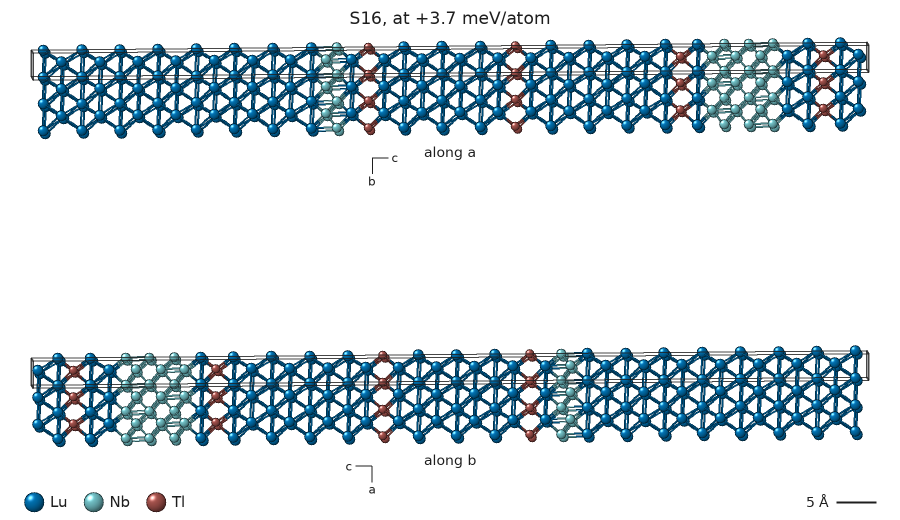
S16, at +3.7 meV/atom, seen along a (above) and along b (below), with its conventional cell outlined.

S17, with 48 atoms in the cell that was calculated:
Cm; a 4.864, b 4.864, c 107.149, α 90.0, β 90.0, γ 90.0
Lu 2a 0.150 0.000 0.953
Lu 2a 0.651 0.000 0.884
Lu 2a 0.155 0.000 0.675
Lu 2a 0.650 0.000 0.930
Lu 2a 0.654 0.000 0.790
Lu 2a 0.150 0.000 0.907
Lu 2a 0.650 0.000 0.975
Lu 2a 0.154 0.000 0.766
Lu 2a 0.655 0.000 0.698
Lu 2a 0.655 0.000 0.607
Lu 2a 0.657 0.000 0.522
Lu 2a 0.655 0.000 0.744
Lu 2a 0.655 0.000 0.652
Lu 2a 0.156 0.000 0.584
Lu 2a 0.157 0.000 0.499
Lu 2a 0.155 0.000 0.721
Lu 2a 0.155 0.000 0.630
Lu 2a 0.656 0.000 0.561
Lu 2a 0.158 0.000 0.460
Lu 2a 0.651 0.000 0.158
Lu 2a 0.657 0.000 0.437
Lu 2a 0.157 0.000 0.376
Lu 2a 0.152 0.000 0.227
Lu 2a 0.154 0.000 0.311
Lu 2a 0.157 0.000 0.414
Lu 2a 0.154 0.000 0.272
Lu 2a 0.151 0.000 0.181
Lu 2a 0.150 0.000 0.090
Lu 2a 0.650 0.000 0.021
Lu 2a 0.653 0.000 0.249
Lu 2a 0.151 0.000 0.135
Lu 2a 0.650 0.000 0.067
Lu 2a 0.150 0.000 0.998
Lu 2a 0.652 0.000 0.204
Lu 2a 0.650 0.000 0.112
Lu 2a 0.150 0.000 0.044
Nb 2a 0.154 0.000 0.808
Nb 2a 0.151 0.000 0.865
Nb 2a 0.152 0.000 0.837
Nb 2a 0.652 0.000 0.852
Nb 2a 0.653 0.000 0.822
Nb 2a 0.655 0.000 0.330
Nb 2a 0.657 0.000 0.357
Nb 2a 0.156 0.000 0.343
Tl 2a 0.156 0.000 0.542
Tl 2a 0.657 0.000 0.395
Tl 2a 0.657 0.000 0.480
Tl 2a 0.654 0.000 0.292
Lu has 12 or 13 neighbours at 3.13–3.51 Å; Nb has 9 to 14 neighbours at 2.81–3.46 Å (uncounted ones from 3.44); Tl has 8 neighbours at 3.20–3.22 Å.
Volume 26.40 Å³/atom. Energy +4.4 meV/atom.

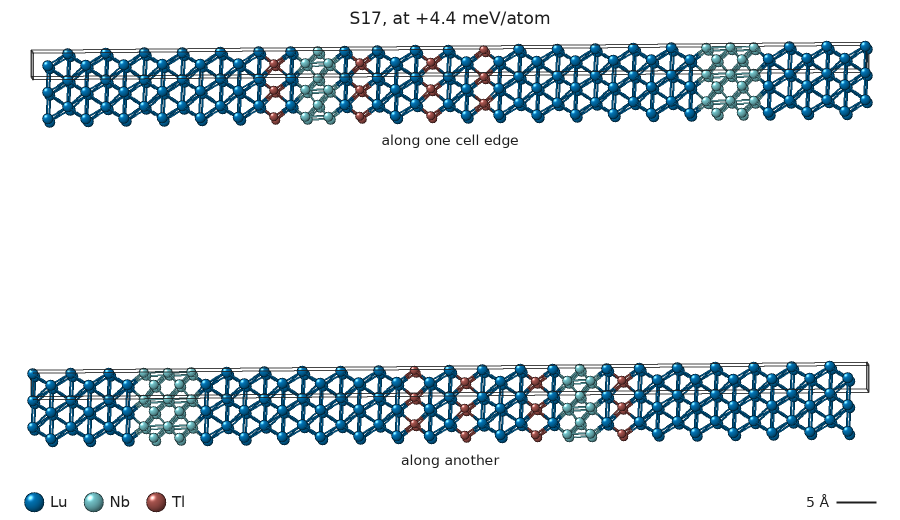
S17, at +4.4 meV/atom, seen along one cell edge (above) and along another (below), with its smallest cell outlined.

S18, with 48 atoms in the cell that was calculated:
Pm; a 3.441, b 3.441, c 107.124, α 90.0, β 90.0, γ 90.0
Lu 1b 0.499 0.500 0.053
Lu 1a 0.999 0.000 0.331
Lu 1a 0.999 0.000 0.076
Lu 1a 0.998 0.000 0.208
Lu 1b 0.499 0.500 0.099
Lu 1a 0.000 0.000 0.030
Lu 1a 0.998 0.000 0.247
Lu 1b 0.499 0.500 0.309
Lu 1b 0.500 0.500 0.393
Lu 1a 0.000 0.000 0.462
Lu 1b 0.498 0.500 0.269
Lu 1a 0.000 0.000 0.416
Lu 1b 0.500 0.500 0.485
Lu 1a 0.000 0.000 0.371
Lu 1b 0.500 0.500 0.439
Lu 1b 0.500 0.500 0.530
Lu 1a 0.000 0.000 0.592
Lu 1a 0.002 0.000 0.848
Lu 1a 0.000 0.000 0.665
Lu 1a 0.000 0.000 0.553
Lu 1b 0.500 0.500 0.615
Lu 1b 0.501 0.500 0.779
Lu 1b 0.500 0.500 0.688
Lu 1a 0.000 0.000 0.507
Lu 1b 0.501 0.500 0.734
Lu 1b 0.502 0.500 0.825
Lu 1b 0.502 0.500 0.916
Lu 1a 0.001 0.000 0.985
Lu 1a 0.001 0.000 0.756
Lu 1b 0.502 0.500 0.871
Lu 1a 0.001 0.000 0.939
Lu 1b 0.500 0.500 0.007
Lu 1a 0.001 0.000 0.802
Lu 1a 0.002 0.000 0.893
Lu 1b 0.501 0.500 0.962
Lu 1a 0.000 0.000 0.711
Nb 1a 0.999 0.000 0.118
Nb 1b 0.498 0.500 0.189
Nb 1b 0.498 0.500 0.131
Nb 1b 0.498 0.500 0.161
Nb 1a 0.998 0.000 0.146
Nb 1a 0.998 0.000 0.176
Nb 1a 0.000 0.000 0.634
Nb 1b 0.500 0.500 0.646
Tl 1b 0.500 0.500 0.351
Tl 1a 0.999 0.000 0.289
Tl 1b 0.498 0.500 0.227
Tl 1b 0.500 0.500 0.573
Lu has 12 or 13 neighbours at 3.12–3.52 Å; Nb has 9 to 14 neighbours at 2.75–3.44 Å (uncounted ones from 3.44); Tl has 8 neighbours at 3.20–3.22 Å.
Volume 26.43 Å³/atom. Energy +4.5 meV/atom.

S64, with 48 atoms in the cell that was calculated:
P1; a 3.468, b 3.468, c 105.688, α 90.0, β 90.0, γ 90.0
Lu 0.985 0.017 0.968
Lu 0.485 0.516 0.899
Lu 0.481 0.511 0.668
Lu 0.485 0.517 0.945
Lu 0.986 0.015 0.849
Lu 0.486 0.514 0.799
Lu 0.986 0.016 0.922
Lu 0.485 0.513 0.760
Lu 0.982 0.012 0.691
Lu 0.980 0.010 0.599
Lu 0.480 0.508 0.530
Lu 0.985 0.013 0.737
Lu 0.981 0.011 0.645
Lu 0.480 0.510 0.576
Lu 0.981 0.008 0.508
Lu 0.484 0.512 0.714
Lu 0.480 0.511 0.622
Lu 0.980 0.009 0.553
Lu 0.981 0.008 0.468
Lu 0.983 0.008 0.384
Lu 0.982 0.015 0.152
Lu 0.482 0.508 0.446
Lu 0.484 0.514 0.220
Lu 0.484 0.512 0.305
Lu 0.982 0.008 0.423
Lu 0.484 0.513 0.266
Lu 0.482 0.515 0.174
Lu 0.480 0.518 0.083
Lu 0.983 0.018 0.014
Lu 0.984 0.014 0.243
Lu 0.481 0.516 0.129
Lu 0.981 0.018 0.060
Lu 0.484 0.518 0.991
Lu 0.983 0.014 0.197
Lu 0.980 0.017 0.106
Lu 0.482 0.519 0.037
Nb 0.986 0.014 0.817
Nb 0.985 0.015 0.880
Nb 0.486 0.515 0.868
Nb 0.486 0.515 0.829
Nb 0.984 0.011 0.323
Nb 0.483 0.508 0.366
Nb 0.983 0.009 0.352
Nb 0.484 0.510 0.337
Tl 0.483 0.508 0.403
Tl 0.986 0.014 0.779
Tl 0.481 0.508 0.488
Tl 0.984 0.012 0.286
Lu has 12 to 14 neighbours at 3.11–4.11 Å (uncounted ones from 4.11); Nb has 9 or 10 neighbours at 2.75–3.32 Å; Tl has 8 neighbours at 3.19–3.21 Å.
Volume 26.48 Å³/atom. Energy +9.7 meV/atom.

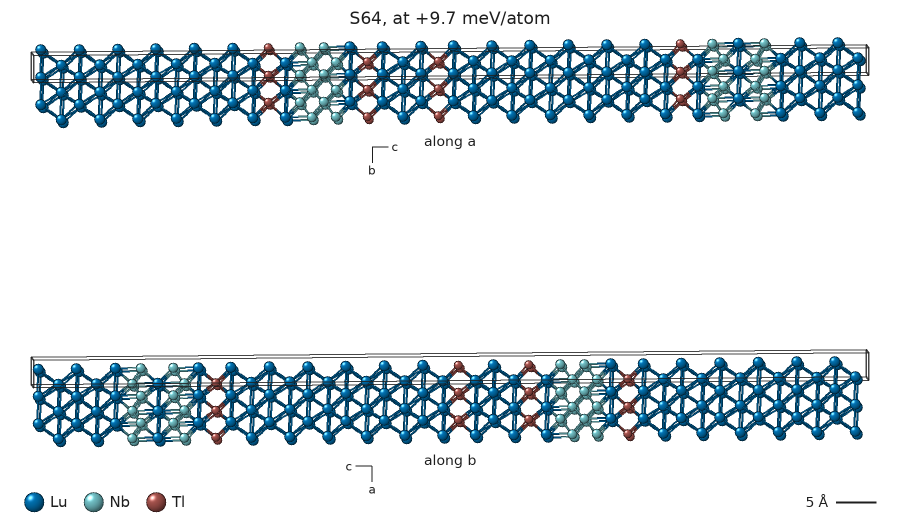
S64, at +9.7 meV/atom, seen along a (above) and along b (below), with its conventional cell outlined.

S83, with 48 atoms in the cell that was calculated:
Cm; a 4.902, b 4.902, c 105.825, α 90.0, β 90.0, γ 90.0
Lu 2a 0.711 0.000 0.039
Lu 2a 0.210 0.000 0.108
Lu 2a 0.215 0.000 0.338
Lu 2a 0.211 0.000 0.062
Lu 2a 0.710 0.000 0.158
Lu 2a 0.211 0.000 0.207
Lu 2a 0.710 0.000 0.084
Lu 2a 0.211 0.000 0.246
Lu 2a 0.714 0.000 0.315
Lu 2a 0.718 0.000 0.407
Lu 2a 0.220 0.000 0.476
Lu 2a 0.712 0.000 0.269
Lu 2a 0.716 0.000 0.361
Lu 2a 0.219 0.000 0.430
Lu 2a 0.720 0.000 0.499
Lu 2a 0.213 0.000 0.292
Lu 2a 0.217 0.000 0.384
Lu 2a 0.719 0.000 0.453
Lu 2a 0.720 0.000 0.538
Lu 2a 0.220 0.000 0.607
Lu 2a 0.217 0.000 0.839
Lu 2a 0.220 0.000 0.560
Lu 2a 0.720 0.000 0.770
Lu 2a 0.720 0.000 0.686
Lu 2a 0.720 0.000 0.583
Lu 2a 0.720 0.000 0.725
Lu 2a 0.718 0.000 0.816
Lu 2a 0.715 0.000 0.908
Lu 2a 0.212 0.000 0.977
Lu 2a 0.220 0.000 0.747
Lu 2a 0.716 0.000 0.862
Lu 2a 0.214 0.000 0.931
Lu 2a 0.712 0.000 0.000
Lu 2a 0.219 0.000 0.793
Lu 2a 0.216 0.000 0.885
Lu 2a 0.713 0.000 0.954
Nb 2a 0.710 0.000 0.189
Nb 2a 0.710 0.000 0.127
Nb 2a 0.210 0.000 0.139
Nb 2a 0.210 0.000 0.177
Nb 2a 0.220 0.000 0.667
Nb 2a 0.720 0.000 0.625
Nb 2a 0.220 0.000 0.639
Nb 2a 0.719 0.000 0.654
Tl 2a 0.211 0.000 0.019
Tl 2a 0.711 0.000 0.227
Tl 2a 0.220 0.000 0.518
Tl 2a 0.220 0.000 0.705
Lu has 12 to 14 neighbours at 3.11–4.12 Å (uncounted ones from 4.12); Nb has 9 or 10 neighbours at 2.75–3.35 Å; Tl has 8 neighbours at 3.19–3.21 Å.
Volume 26.49 Å³/atom. Energy +11.0 meV/atom.

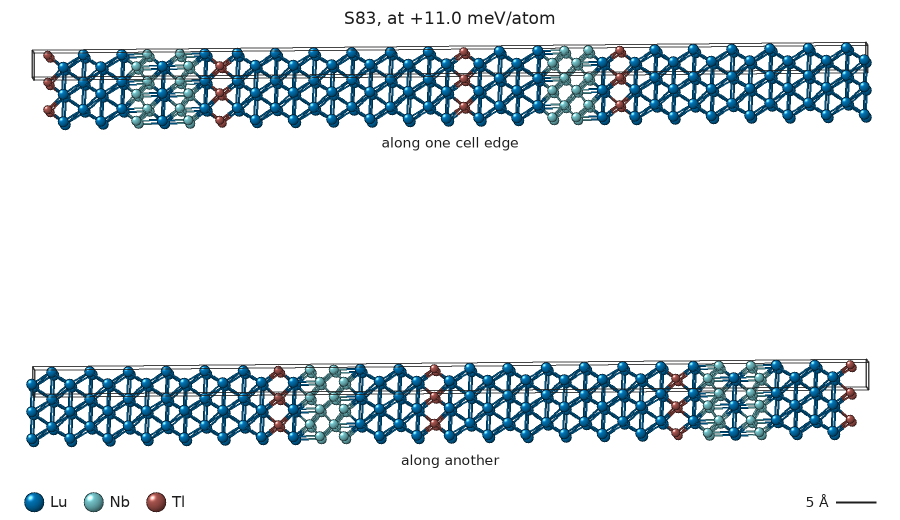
S83, at +11.0 meV/atom, seen along one cell edge (above) and along another (below), with its smallest cell outlined.

S84, with 48 atoms in the cell that was calculated:
P4mm; a 3.430, b 3.430, c 107.641, α 90.0, β 90.0, γ 90.0
Lu 1a 0.000 0.000 0.049
Lu 1b 0.500 0.500 0.111
Lu 1b 0.500 0.500 0.325
Lu 1b 0.500 0.500 0.072
Lu 1b 0.500 0.500 0.233
Lu 1a 0.000 0.000 0.302
Lu 1a 0.000 0.000 0.393
Lu 1b 0.500 0.500 0.455
Lu 1a 0.000 0.000 0.257
Lu 1a 0.000 0.000 0.348
Lu 1a 0.000 0.000 0.478
Lu 1b 0.500 0.500 0.279
Lu 1b 0.500 0.500 0.371
Lu 1a 0.000 0.000 0.433
Lu 1a 0.000 0.000 0.524
Lu 1b 0.500 0.500 0.592
Lu 1b 0.500 0.500 0.857
Lu 1b 0.500 0.500 0.546
Lu 1a 0.000 0.000 0.615
Lu 1a 0.000 0.000 0.789
Lu 1a 0.000 0.000 0.697
Lu 1a 0.000 0.000 0.569
Lu 1b 0.500 0.500 0.637
Lu 1a 0.000 0.000 0.661
Lu 1b 0.500 0.500 0.501
Lu 1a 0.000 0.000 0.743
Lu 1a 0.000 0.000 0.835
Lu 1a 0.000 0.000 0.919
Lu 1b 0.500 0.500 0.987
Lu 1b 0.500 0.500 0.766
Lu 1b 0.500 0.500 0.942
Lu 1a 0.000 0.000 0.010
Lu 1b 0.500 0.500 0.812
Lu 1b 0.500 0.500 0.896
Lu 1a 0.000 0.000 0.965
Lu 1b 0.500 0.500 0.721
Nb 1a 0.000 0.000 0.187
Nb 1a 0.000 0.000 0.129
Nb 1a 0.000 0.000 0.157
Nb 1b 0.500 0.500 0.202
Nb 1b 0.500 0.500 0.142
Nb 1b 0.500 0.500 0.172
Nb 1a 0.000 0.000 0.215
Nb 1b 0.500 0.500 0.679
Tl 1a 0.000 0.000 0.091
Tl 1b 0.500 0.500 0.030
Tl 1b 0.500 0.500 0.413
Tl 1a 0.000 0.000 0.877
Lu has 12 or 13 neighbours at 3.11–3.89 Å; Nb has 9 to 14 neighbours at 2.82–3.43 Å (uncounted ones from 3.43); Tl has 8 neighbours at 3.20–3.21 Å.
Volume 26.39 Å³/atom. Energy +11.0 meV/atom.

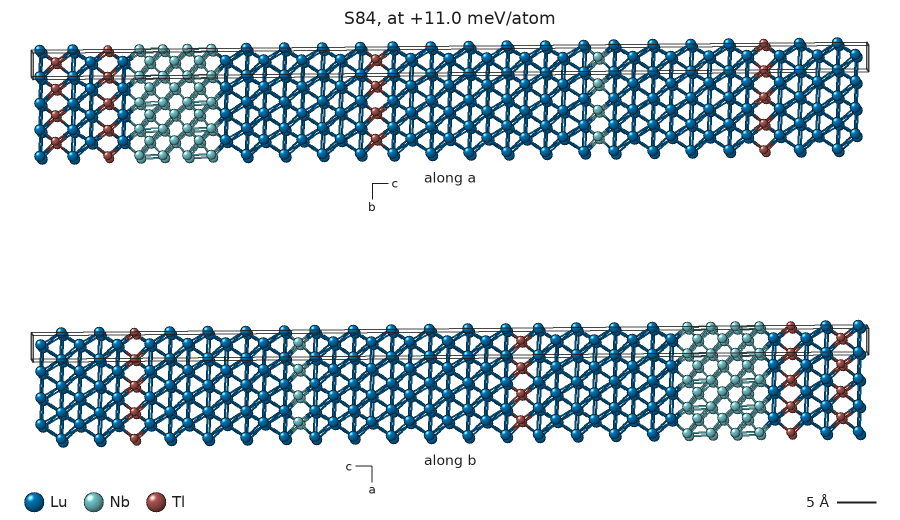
S84, at +11.0 meV/atom, seen along a (above) and along b (below), with its conventional cell outlined.

The lowest state's formation energy from the elements is -0.019 eV per atom. It lies at +68.4 meV/atom against the lowest mixture of the competing phases that were tried. At 0 K in this potential, Lu9Nb2Tl is unstable against decomposition into Nb, Lu and Lu5Tl3. In this potential, at 100, 200, 300, 450, 600, 750 and 900 K Lu9Nb2Tl is unstable, and would split into Lu, Lu5Tl3 and Nb.
